# The orderings of Mn2Si3S9O on framework F2

The nominal charges in Mn2Si3S9O are Mn +4, Si +4, S -2 and O -2. This lists ways in which its elements can be arranged on one framework, each relaxed, atoms and cell together. These energies come from a learned interatomic potential, not from DFT, and are for static structures at zero pressure.

Framework F2 was taken from state S5. In its cell of 60 atoms, O and S share sites, which gives 91390 arrangements. With the shared sites taken as alike it has space group P1, and 2 symmetry operations map the cell on itself. 632 distinct ones were relaxed. A lattice cluster expansion proposed most of them, by importance sampling, but every energy is the potential's own. In 213 the atoms left the framework as they relaxed.

The mean cell, in Å and degrees: a 9.699, b 12.941, c 12.960, α 116.7, β 106.7, γ 71.6
Its other atoms, in fractional coordinates:
Mn 0.161 0.083 0.023
Mn 0.115 0.327 0.972
Mn 0.455 0.555 0.263
Mn 0.376 0.814 0.207
Mn 0.658 0.074 0.504
Mn 0.617 0.327 0.466
Mn 0.946 0.566 0.772
Mn 0.884 0.813 0.701
Si 0.463 0.138 0.022
Si 0.225 0.829 0.455
Si 0.314 0.360 0.255
Si 0.220 0.650 0.759
Si 0.959 0.385 0.216
Si 0.054 0.868 0.001
Si 0.969 0.133 0.517
Si 0.719 0.839 0.954
Si 0.821 0.355 0.751
Si 0.716 0.658 0.258
Si 0.467 0.373 0.711
Si 0.558 0.867 0.498
The shared sites:
1 0.766 0.806 0.262
2 0.407 0.869 0.586
3 0.967 0.962 0.894
4 0.410 0.171 0.184
5 0.053 0.961 0.441
6 0.134 0.729 0.498
7 0.254 0.731 0.286
8 0.272 0.134 0.902
9 0.714 0.955 0.621
10 0.110 0.844 0.656
11 0.595 0.246 0.039
12 0.151 0.362 0.332
13 0.260 0.436 0.139
14 0.166 0.680 0.923
15 0.918 0.555 0.230
16 0.754 0.205 0.155
17 0.965 0.265 0.045
18 0.040 0.602 0.635
19 0.458 0.454 0.382
20 0.304 0.349 0.770
21 0.272 0.798 0.762
22 0.900 0.868 0.079
23 0.464 0.958 0.394
24 0.919 0.171 0.678
25 0.565 0.978 0.948
26 0.621 0.740 0.994
27 0.744 0.740 0.781
28 0.776 0.133 0.393
29 0.205 0.952 0.126
30 0.597 0.858 0.158
31 0.108 0.230 0.526
32 0.660 0.349 0.822
33 0.764 0.438 0.637
34 0.668 0.686 0.420
35 0.424 0.547 0.734
36 0.270 0.192 0.651
37 0.469 0.262 0.538
38 0.539 0.611 0.139
39 0.961 0.452 0.883
40 0.792 0.367 0.276

Each line gives the elements on the shared sites in that order, the space group before relaxing if it isn't P1, the number of arrangements that symmetry makes the same as this one, the relaxed volume in Å³/atom, and the energy in meV per atom above the lowest state of Mn2Si3S9O that the search found. These are the 100 lowest of the 632, in no order.

S S S S O S S S O S S S S S O S S S S S S S S S S S S S S S S S S S O S S S S S, ×2, 22.55, +35.5
S S S S O S S S S S S O S S S S S S S S S S S S O S S S S S S O S S S S S S S S, ×1, 22.33, +19.8
S S S S S S S S S S S S S S O S S S S S S S S S O S S S S S S S O S O S S S S S, ×2, 22.31, +29.8
S S S S O S S S S S S S S S O S S S S S S S S S O S O S S S S S S S S S S S S S, ×2, 22.30, +25.2
S S S S S S S S S S S O S O O S S S S S S S S S O S S S S S S S S S S S S S S S, ×2, 22.80, +30.5, left the framework
S S S S O S S S S S S S S S O S S S S S S S S O O S S S S S S S S S S S S S S S, ×2, 22.70, +13.6
S S S S O S S S S S S S S S O S O S S S S S S S O S S S S S S S S S S S S S S S, ×2, 22.58, +24.2
S S S O O S S S S S S S S S S S S S S S S S O S O S S S S S S S S S S S S S S S, ×2, 22.24, +28.9
S S S S O S S S S S S S S S S S S S S S S S S S O S S S S S S S S O O S S S S S, ×2, 22.73, +18.6
S S S S O S S S S S S S S S S S S S S S S S S S O S S S O S S S S S O S S S S S, ×2, 22.44, +26.6
S O S S O S S S S S S S S S S S S S S S S S S S S S S S S S S O S O S S S S S S, ×2, 22.92, +35.8, left the framework
S S S S S S S S S S S S S S O S S S S S S S O S O S S S S S S S S S O S S S S S, ×2, 22.30, +31.5
S S S S O S S S S S S S S S S S S S S S S S S S O S O S S S S S S S O S S S S S, ×2, 22.30, +23.6
S S S O O S S S S S S S S S S S S S S S S O S S O S S S S S S S S S S S S S S S, ×2, 22.61, +21.3
S S S S O S S S S S S S S S O S S S S S S O S S S S S S S S S S S S O S S S S S, ×2, 22.82, +25.2
S O S S O S S S S S S S S S S S S S S S S S S S O S S S S S S O S S S S S S S S, ×2, 22.54, +20.1
S S S S O S S S S S S S S S O S S S S S S S S S O S S S S S S S S O S S S S S S, ×2, 22.59, +17.0
S S S S O S O S S S S O S S S S S S S S S S S S O S S S S S S S S S S S S S S S, ×2, 22.16, +31.0
S S S S O S S S S S S S S S S S O S S S S S S S O S S S S S S S S S O S S S S S, ×2, 22.57, +23.3
S S S S S S S S O S S S S S O S S S S S S S S S O S S S S S S S S S O S S S S S, ×2, 22.51, +34.3, left the framework
S S S O O S S S S S S S S S O S S S S S S S S O S S S S S S S S S S S S S S S S, ×2, 22.87, +28.7, left the framework
S O S S S S S S S S S S S S O S S S S S S S S S S S S S S S S O S S O S S S S S, ×2, 23.05, +35.8
S S S S O S S S S S S S S S O S S S S S S S S S S S S S S S S S O S O S S S S S, ×2, 22.23, +29.8
S O S S O S S S S S S S O S S S S S S S S S S S O S S S S S S S S S S S S S S S, ×2, 22.18, +28.4
S S S S O S S S S S S S S S S S S S S S S S S O O S S S S S S S S S O S S S S S, ×2, 22.57, +18.7
S S S S O S S S S S S S S S O S S S S S S O S S O S S S S S S S S S S S S S S S, ×2, 22.58, +15.4
S S O S S S S S S S S S S S O S S S S S S S S S O S S S S S S S S S O S S S S S, ×2, 22.37, +31.0
S S S S O S S S O S S S S S S S S S S S S S S S O S S S S S S S S S O S S S S S, ×2, 22.42, +29.6
S S S S O S S S S S S S S S O S S S S S S S S S O S S O S S S S S S S S S S S S, ×2, 22.40, +30.0
S S S S S S S S S S S S S S O S O S S S S S S S O S S S S S S S S S O S S S S S, ×2, 22.88, +31.3
S S S S O S S S S S S S S S S S S S S S S O O S O S S S S S S S S S S S S S S S, ×2, 22.20, +28.9
S S S S O S S S S S S S S S O S S S S S S O S S S S S S S S S S S O S S S S S S, ×2, 22.82, +33.7
S S S O S S S S S S S S S S O S S S S S S S S S O S S S S S S S S S O S S S S S, ×2, 22.94, +25.2
S S S S S S S S S S S S S S O S S S S S S S S O O S S S S S S S S S O S S S S S, ×2, 22.85, +22.9
S S S S S S S S S S S S S S O S S O S S S S S S O S S S S S S S S S O S S S S S, ×2, 23.02, +35.6
S S S S O S S S S S S S S S S S S S S S S S S O O S S S S S S S S O S S S S S S, ×2, 22.63, +25.3
S S S O O S S S S S S S S S S S S S S S S S S S O S S S S S S S S O S S S S S S, ×2, 22.98, +22.7, left the framework
S S S S S S S S S S S S S S O S S S S S S S S S O S O S S S S S S S O S S S S S, ×2, 22.57, +30.5
S S S S O S S S S S S S S S S S S S S S S S O S O S S S S S S S S S O S S S S S, ×2, 22.22, +23.7
S S S S O S S S S S S S S S O S S S S S S S S S S S S S S S S S S O O S S S S S, ×2, 22.62, +22.9
S O S S S S S S S S S S S S O S S S S S S S S S O S S S S S S O S S S S S S S S, ×2, 22.89, +32.6
S S S S O S S S S S S S S S O S S S S S S S S S O S S S S S S S S S O S S S S S, ×1, 22.60, +7.5
S S S S O S S S S S S S O S S S S S S S S S S S O S S S S S S O S S S S S S S S, ×2, 22.10, +29.9
S S S S S S S S S S S S S S O S S S S S S S O O O S S S S S S S S S S S S S S S, ×2, 22.59, +35.5, left the framework
S S S S O S S S S S S S S S O S S S S S S O S O S S S S S S S S S S S S S S S S, ×2, 23.14, +26.9
S S S S O S S S S S S S S S O S S O S S S S S S S S S S S S S S S S O S S S S S, ×2, 22.65, +35.2
S S S S O S S S S S S S S S O S S S S S S S S S S S O S S S S S S S O S S S S S, ×2, 22.41, +27.7
S S S S O S S S S S S S S S S S S S S S S S S O O S S S O S S S S S S S S S S S, ×2, 22.50, +34.0
S S S O O S S S S S S S S S S S S S S S S S S S O S O S S S S S S S S S S S S S, ×2, 22.33, +32.3
S S S S O S S S S S S S S S O S O S S S S S S S S S S S S S S S S S O S S S S S, ×2, 22.64, +27.5
S S S S S S S S S S S O S S O S S S S S S S S S O S S S S S S O S S S S S S S S, ×2, 22.64, +29.9
S S S S O S S S S S S S S S S S O S S S S S S O O S S S S S S S S S S S S S S S, ×2, 22.59, +29.3
S S S O O S S S S S S S S S S S S S S S S S S O O S S S S S S S S S S S S S S S, ×1, 22.63, +21.3
S O S S S S S S S S S S S S S S S S S S S S S S O S S S S S S O S S O S S S S S, ×2, 22.76, +27.1
S S S S O S S S S S S S S S S S S S S S S O S S O S S O S S S S S S S S S S S S, ×2, 22.34, +34.5
S S S S O S S S S S S S S S O S S S S S S S O S O S S S S S S S S S S S S S S S, ×2, 22.17, +23.0
S S S S O S S S S S S S S S O S S S O S S S S S O S S S S S S S S S S S S S S S, ×2, 22.36, +26.0
S S S O O S S S S S S O S S S S S S S S S S S S O S S S S S S S S S S S S S S S, ×2, 22.49, +22.2
S S S S O S S S S S S O S S O S S S S S S S S S S S S S S S S S S S O S S S S S, ×2, 22.60, +21.8
S S S S O S S O S S S S S S S S S S S S S O S S O S S S S S S S S S S S S S S S, ×2, 22.21, +36.0
S S S S O S S S S S S S O S O S S S S S S S S S O S S S S S S S S S S S S S S S, ×2, 22.16, +22.5
S S S S O S S S S S S S S S O S S S S S S S S S O S S S S S S S S S S S S O S S, ×2, 22.62, +29.1
S S S S S S S S S S S O S S S S S S S S S O S S O S S S S S S S S S O S S S S S, ×2, 22.82, +26.9
S O S S O S S S S S S S S S S S S S S S S S S S O S S S S S S S S O S S S S S S, ×2, 22.76, +24.3, left the framework
S S S S O S S S S S S S S O O S S S S S S S S S S S S S S S S S S S O S S S S S, ×2, 22.71, +22.9, left the framework
S O S S O S S S S S S S S S O S S S S S S O S S S S S S S S S S S S S S S S S S, ×2, 22.87, +26.7
S S S S O S S O S S S S S S O S S S S S S S S S O S S S S S S S S S S S S S S S, ×2, 22.39, +30.0
S S S S S S S S S S S O S S O S S S S S S S S S O S S S S S S S S S O S S S S S, ×2, 22.72, +20.8
S S S S O S S S S S S S S S S S S S S S S S S S O S S S S S S O S S O S S S S S, ×2, 22.48, +13.9
S S S S O S S S S S S S S S S S S S O S S S S S O S S S S S S S S S O S S S S S, ×2, 22.29, +27.3
S S S S O S S S S S S S S S S S S S S S S O S S O S S S S S S O S S S S S S S S, ×2, 22.53, +20.1
S S S S O S S S S S S O S S S S S S S S S S S S O S S S S S S S S O S S S S S S, ×2, 22.82, +24.7
S S S S O S S S S S S S S S S S S S S S S S S S O S S S S S S S S S O S S O S S, ×2, 22.49, +30.1
S S S S O S S S S S S S O S S S S S S S S S S S O S S S S S S S S S O S S S S S, ×2, 22.18, +24.6
S O S O O S S S S S S S S S S S S S S S S S S S O S S S S S S S S S S S S S S S, ×2, 22.65, +21.1
S O S S O S S S S S S S S S O S S S S S S S S S S S S S S S S S S S O S S S S S, ×2, 22.77, +21.6
S S S S O S S S S S S S S S S S S S S S S S S S O S S S S S S O S O S S S S S S, ×2, 22.39, +24.9
S S S S S S S S S S S O S S O S S S S S S S S S O S S S S S S S S O S S S S S S, ×2, 22.74, +29.7, left the framework
S S S S O S S S S S S O S S O S S S S S S S S S S S O S S S S S S S S S S S S S, ×2, 22.38, +35.9
S S S S O S S O S S S S S S O S S S S S S S S S S S S S S S S S S S O S S S S S, ×2, 22.73, +34.1
S S S S O S S S S S S S S O S S S S S S S S S S O S S S S S S S O S S S S S S S, ×2, 22.19, +31.5
S S S S S S S S S S S S S S O S S S S S S S S S O S S S S S S S S S O S S S O S, ×2, 22.46, +34.0
S O S S O S S S S S S S S S S S S S S S S S O S O S S S S S S S S S S S S S S S, ×2, 22.04, +26.3
S S S O O S O S S S S S S S S S S S S S S S S S O S S S S S S S S S S S S S S S, ×2, 22.25, +31.6
S S S O O S S S S S S O S S O S S S S S S S S S S S S S S S S S S S S S S S S S, ×2, 22.72, +29.9, left the framework
S S S S O S S S S S S O S S S S S S S S S S S S O S S S S S S S S S O S S S S S, ×2, 22.52, +15.0
S O S S O S S S S S S S S S O S S S S S S S S S O S S S S S S S S S S S S S S S, ×2, 22.60, +14.4
S S S S S S S S S S S O S S O S S S S S S S S S O S S S S S S S S S S S O S S S, ×2, 22.76, +35.0
S S S S O S S S S S S S S S S S S S S S S S S S O S S S S S S O S S S S O S S S, ×2, 22.48, +30.1
S O S S O S S S S S S S S S S S S S S S S S S O S S S S S S S S S S O S S S S S, ×2, 22.79, +35.4
S S S S S S S S S S S S S O S S S S S S S S S S O S S S S S S S S O O S S S S S, ×2, 22.85, +33.0, left the framework
S S S O O S S S S S S S S S S S S S S S S S S S O S S S S S S O S S S S S S S S, ×2, 22.39, +19.9
S S S O O S S S S S S S S S S S S S O S S S S S O S S S S S S S S S S S S S S S, ×2, 22.28, +32.0
S S S S O S S S S S S S S S O S S S S S S S S S S S S S S S S S S S O S S S O S, ×2, 22.51, +30.3
S O S S O S S S S S S S S S S S S S S S S O S S O S S S S S S S S S S S S S S S, ×1, 22.59, +20.2
S S S S O S S S S S S S S O S S S S S S S S O S O S S S S S S S S S S S S S S S, ×2, 22.05, +33.6
S S S S O S S S S S S S O S S S S S S S S S S O O S S S S S S S S S S S S S S S, ×2, 22.12, +30.0
S O S O O S S S S S S S S S O S S S S S S S S S S S S S S S S S S S S S S S S S, ×2, 22.77, +28.2, left the framework
S S S S S S S S S S S S S S S S S S S S S S S S O S S S S S S O O S O S S S S S, ×2, 22.17, +32.0
S S S S O S S S S S S S S S O S S S S S S O S S S S S S S S S O S S S S S S S S, ×2, 22.81, +30.9

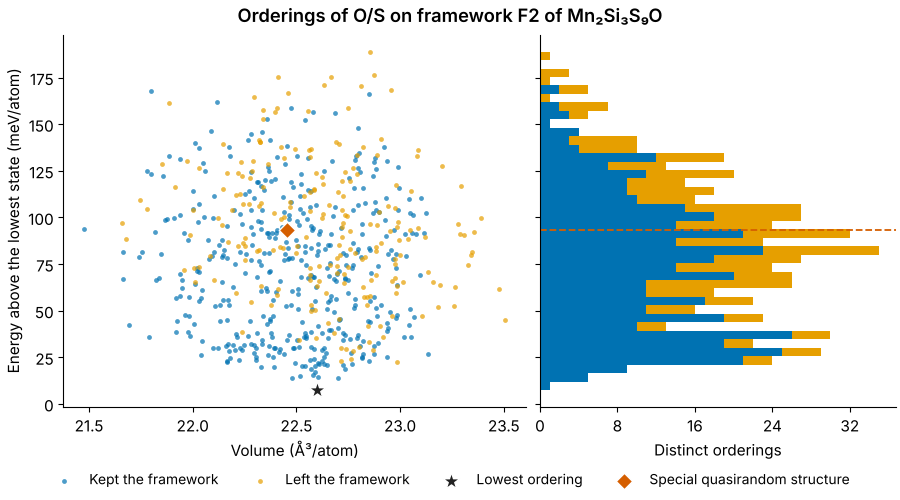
A sample of 632 orderings of O/S in the 60-atom cell of framework F2, weighted towards low energies, lies from +7.5 to +188.9 meV/atom once relaxed. The special quasirandom structure lies at +93.3. In 213 the atoms left the framework.
